# Absorption with the atoms in motion: Na15TaVSbO15, polymorph F1

The nominal charges in Na15TaVSbO15 are Na +1, Ta +5, V +5, Sb +5 and O -2.

## Absorption with the atoms in motion, of Na15TaVSbO15 in polymorph F1

Structure: F1-1 (Cm), 33 atoms; these results are for that ordering alone

Displacing a supercell's atoms lets light drive transitions that the static crystal forbids, by momentum or by symmetry, and it shifts and smears the allowed ones. So the independent-particle spectrum of the main supercell of 165 atoms, from the calculation of the gap against temperature, is compared at rest and as displaced for 300 K. Each is VASP's, in r²SCAN+rVV10 at the held density, on a 3×3×2 mesh of 9 distinct wave vectors, with Gaussians of 0.1 eV. It is used up to 6.53 eV, within which the empty bands cover every transition. The density comes from one wave vector and the mesh need not have the crystal's symmetry, so directions that should be alike can differ a little.

### At rest

The least gap on the mesh is 2.5297 eV. VASP printed these diagonal components:

```
  frequency dependent IMAGINARY DIELECTRIC FUNCTION (independent particle, no local field effects) density-density
     E(ev)      X         Y         Z
    1.000000    0.000000    0.000000    0.000000
    1.100000    0.000000    0.000000    0.000000
    1.200000    0.000000    0.000000    0.000000
    1.300000    0.000000    0.000000    0.000000
    1.400000    0.000000    0.000000    0.000000
    1.500000    0.000000    0.000000    0.000000
    1.600000    0.000000    0.000000    0.000000
    1.700000    0.000000    0.000000    0.000000
    1.800000    0.000000    0.000000    0.000000
    1.900000    0.000000    0.000000    0.000000
    2.000000    0.000000    0.000000    0.000000
    2.100000    0.000000    0.000000    0.000000
    2.200000    0.000000    0.000000    0.000000
    2.300000    0.000002    0.000009    0.000010
    2.400000    0.000344    0.000622    0.000710
    2.500000    0.010297    0.009922    0.010398
    2.600000    0.066454    0.054210    0.037779
    2.700000    0.104114    0.092024    0.041104
    2.800000    0.090347    0.070937    0.039844
    2.900000    0.126175    0.083672    0.128264
    3.000000    0.137766    0.089611    0.200621
    3.100000    0.309635    0.209560    0.392315
    3.200000    0.646993    0.481224    0.553075
    3.300000    0.818906    0.817651    0.499871
    3.400000    1.093905    0.996507    0.524838
    3.500000    1.024184    0.807239    0.414041
    3.600000    0.792202    0.775131    0.425731
    3.700000    0.916345    0.845313    0.509310
    3.800000    1.035996    0.861320    0.604214
    3.900000    0.825029    0.752842    0.660130
    4.000000    0.592235    0.747041    0.501293
    4.100000    0.626033    0.687698    0.535618
    4.200000    0.832514    0.691043    0.621349
    4.300000    1.038353    0.805716    0.731538
    4.400000    1.012915    0.893822    0.789734
    4.500000    1.117779    1.030907    0.981536
    4.600000    1.390530    1.202809    1.682556
    4.700000    1.810999    1.690133    2.594399
    4.800000    2.783236    2.160688    3.261976
    4.900000    3.662898    2.813760    2.738260
    5.000000    2.571856    2.917302    1.835439
    5.100000    1.358055    1.677543    1.126686
    5.200000    1.143220    1.310416    0.909784
    5.300000    1.181910    1.273387    0.898559
    5.400000    1.279254    1.367828    0.945876
    5.500000    1.500340    1.376767    1.013040
    5.600000    1.591841    1.351796    1.076051
    5.700000    1.934694    1.657770    1.370662
    5.800000    2.417074    2.265406    1.764701
    5.900000    2.871961    2.668392    1.996665
    6.000000    3.052388    2.796377    2.322527
    6.100000    3.019044    2.913453    2.850585
    6.200000    3.170131    3.181795    3.019673
    6.300000    3.685732    3.787615    2.673012
    6.400000    4.033988    3.693422    2.544063
    6.500000    3.130058    3.577102    2.141185
```

### At 300 K, pattern 1, forward

The least gap on the mesh is 2.0545 eV. VASP printed these diagonal components:

```
  frequency dependent IMAGINARY DIELECTRIC FUNCTION (independent particle, no local field effects) density-density
     E(ev)      X         Y         Z
    1.000000    0.000000    0.000000    0.000000
    1.100000    0.000000    0.000000    0.000000
    1.200000    0.000000    0.000000    0.000000
    1.300000    0.000000    0.000000    0.000000
    1.400000    0.000000    0.000000    0.000000
    1.500000    0.000000    0.000000    0.000000
    1.600000    0.000000    0.000000    0.000000
    1.700000    0.000000    0.000000    0.000000
    1.800000    0.000001    0.000000    0.000000
    1.900000    0.000054    0.000030    0.000039
    2.000000    0.001230    0.001249    0.000782
    2.100000    0.008388    0.009842    0.005554
    2.200000    0.015213    0.019973    0.015446
    2.300000    0.016502    0.018575    0.028870
    2.400000    0.031016    0.024638    0.049057
    2.500000    0.063358    0.052594    0.084409
    2.600000    0.095946    0.107142    0.114649
    2.700000    0.122268    0.141042    0.139328
    2.800000    0.168227    0.169330    0.161352
    2.900000    0.261483    0.226394    0.200306
    3.000000    0.394386    0.351156    0.275231
    3.100000    0.545119    0.492197    0.382008
    3.200000    0.648435    0.618147    0.419758
    3.300000    0.746288    0.716917    0.459924
    3.400000    0.879073    0.733460    0.512209
    3.500000    0.873692    0.738012    0.525043
    3.600000    0.799831    0.755372    0.533695
    3.700000    0.817421    0.772409    0.587637
    3.800000    0.874380    0.780673    0.649218
    3.900000    0.868887    0.785390    0.664668
    4.000000    0.906290    0.778952    0.702927
    4.100000    0.999749    0.775820    0.762481
    4.200000    1.022269    0.818798    0.786775
    4.300000    1.077323    0.924710    0.864220
    4.400000    1.234437    1.028509    1.061840
    4.500000    1.439509    1.163099    1.456080
    4.600000    1.879225    1.461570    1.969507
    4.700000    2.199869    1.785831    2.273577
    4.800000    2.365230    2.097505    2.323374
    4.900000    2.496851    2.358952    2.181639
    5.000000    2.230594    2.248819    1.756592
    5.100000    1.781795    1.831494    1.283216
    5.200000    1.493449    1.518622    1.115008
    5.300000    1.396171    1.404046    1.061093
    5.400000    1.412168    1.453110    1.089934
    5.500000    1.523303    1.541387    1.211358
    5.600000    1.835099    1.620328    1.381747
    5.700000    2.229970    1.890725    1.626629
    5.800000    2.470801    2.289146    2.001994
    5.900000    2.566943    2.521744    2.337808
    6.000000    2.701886    2.727932    2.425186
    6.100000    2.917232    2.873516    2.370045
    6.200000    3.211490    3.025612    2.592443
    6.300000    3.316700    3.073468    2.746524
    6.400000    3.196323    3.026739    2.620193
    6.500000    2.917748    3.038336    2.643837
```

### At 300 K, pattern 1, reversed

The least gap on the mesh is 1.3075 eV. VASP printed these diagonal components:

```
  frequency dependent IMAGINARY DIELECTRIC FUNCTION (independent particle, no local field effects) density-density
     E(ev)      X         Y         Z
    1.000000    0.000002    0.000000    0.000000
    1.100000    0.000349    0.000033    0.000026
    1.200000    0.008249    0.000835    0.000688
    1.300000    0.027318    0.003878    0.003986
    1.400000    0.015483    0.006340    0.008786
    1.500000    0.003693    0.003439    0.006091
    1.600000    0.005437    0.001575    0.003987
    1.700000    0.011787    0.005444    0.008026
    1.800000    0.013002    0.016813    0.011411
    1.900000    0.020765    0.031703    0.023339
    2.000000    0.037947    0.049715    0.044846
    2.100000    0.061038    0.059326    0.050117
    2.200000    0.065922    0.076606    0.060801
    2.300000    0.075210    0.089438    0.069435
    2.400000    0.101740    0.109805    0.100868
    2.500000    0.145560    0.166670    0.142508
    2.600000    0.177382    0.206324    0.151294
    2.700000    0.211989    0.220393    0.155225
    2.800000    0.267534    0.252410    0.201737
    2.900000    0.348945    0.342727    0.266709
    3.000000    0.475139    0.480265    0.372265
    3.100000    0.591187    0.605968    0.418034
    3.200000    0.729205    0.696510    0.446507
    3.300000    0.792386    0.719317    0.446689
    3.400000    0.864475    0.732050    0.470078
    3.500000    0.913550    0.755141    0.470835
    3.600000    0.864154    0.777336    0.500837
    3.700000    0.815285    0.764474    0.556843
    3.800000    0.827924    0.789025    0.602836
    3.900000    0.837419    0.833237    0.643339
    4.000000    0.856763    0.838963    0.735498
    4.100000    0.926131    0.878232    0.805529
    4.200000    1.003072    0.955491    0.845538
    4.300000    1.128499    1.041550    1.030734
    4.400000    1.374073    1.215244    1.558516
    4.500000    1.782888    1.417830    2.055764
    4.600000    2.316279    1.953708    2.529153
    4.700000    2.476568    2.610193    2.080918
    4.800000    2.182440    2.360171    1.662567
    4.900000    1.860156    1.744153    1.534431
    5.000000    1.532630    1.436177    1.206029
    5.100000    1.354802    1.319827    1.018024
    5.200000    1.388326    1.358546    1.031480
    5.300000    1.490090    1.441705    1.101220
    5.400000    1.612822    1.530295    1.238708
    5.500000    1.799301    1.709079    1.468055
    5.600000    2.150090    2.024251    1.755026
    5.700000    2.580716    2.415977    2.000508
    5.800000    2.824565    2.737246    2.228071
    5.900000    2.965052    2.976770    2.273008
    6.000000    3.009415    3.087824    2.277207
    6.100000    3.096482    3.106076    2.504372
    6.200000    3.054877    2.970908    2.681569
    6.300000    2.869628    2.822762    2.681742
    6.400000    2.798489    2.768056    2.634597
    6.500000    2.635974    2.634817    2.583292
```

### At 300 K, pattern 2, forward

The least gap on the mesh is 1.8894 eV. VASP printed these diagonal components:

```
  frequency dependent IMAGINARY DIELECTRIC FUNCTION (independent particle, no local field effects) density-density
     E(ev)      X         Y         Z
    1.000000    0.000000    0.000000    0.000000
    1.100000    0.000000    0.000000    0.000000
    1.200000    0.000000    0.000000    0.000000
    1.300000    0.000000    0.000000    0.000000
    1.400000    0.000000    0.000000    0.000000
    1.500000    0.000000    0.000000    0.000000
    1.600000    0.000000    0.000000    0.000000
    1.700000    0.000008    0.000010    0.000024
    1.800000    0.000169    0.000178    0.000454
    1.900000    0.001000    0.000569    0.002035
    2.000000    0.003538    0.001238    0.005326
    2.100000    0.007816    0.004080    0.010368
    2.200000    0.013722    0.012548    0.019479
    2.300000    0.030308    0.020381    0.023669
    2.400000    0.052586    0.025660    0.031461
    2.500000    0.083866    0.046221    0.049376
    2.600000    0.126229    0.088684    0.088903
    2.700000    0.154750    0.146036    0.124960
    2.800000    0.204197    0.206488    0.183854
    2.900000    0.259126    0.275251    0.259523
    3.000000    0.345023    0.406359    0.367578
    3.100000    0.448921    0.507185    0.389541
    3.200000    0.573073    0.536818    0.408624
    3.300000    0.702359    0.567100    0.456227
    3.400000    0.844653    0.639098    0.465696
    3.500000    0.948169    0.758117    0.479776
    3.600000    0.892090    0.838730    0.483568
    3.700000    0.867090    0.846070    0.552013
    3.800000    0.867312    0.787920    0.635237
    3.900000    0.874428    0.798169    0.753995
    4.000000    0.933076    0.829197    0.819558
    4.100000    1.004365    0.833943    0.856860
    4.200000    1.121867    0.943082    0.984706
    4.300000    1.260821    1.081004    1.449342
    4.400000    1.425318    1.201412    1.779296
    4.500000    1.680516    1.334618    1.854673
    4.600000    1.868445    1.594626    1.956890
    4.700000    1.951568    1.872338    2.130353
    4.800000    2.056962    1.896733    2.039751
    4.900000    2.050089    1.938763    1.729739
    5.000000    1.856665    1.919914    1.543535
    5.100000    1.644200    1.642237    1.375051
    5.200000    1.525270    1.485600    1.236032
    5.300000    1.509071    1.508706    1.215745
    5.400000    1.572130    1.630331    1.325008
    5.500000    1.761666    1.829668    1.508604
    5.600000    2.052248    2.031799    1.755303
    5.700000    2.306576    2.170694    1.879195
    5.800000    2.492327    2.351836    1.960508
    5.900000    2.656190    2.612795    1.980758
    6.000000    2.877995    2.833200    2.066943
    6.100000    3.087453    3.021011    2.400677
    6.200000    3.171961    3.089833    2.748122
    6.300000    3.188790    3.176592    2.920840
    6.400000    3.099873    3.048310    2.877800
    6.500000    2.871877    2.624487    2.855030
```

### At 300 K, pattern 2, reversed

The least gap on the mesh is 1.8716 eV. VASP printed these diagonal components:

```
  frequency dependent IMAGINARY DIELECTRIC FUNCTION (independent particle, no local field effects) density-density
     E(ev)      X         Y         Z
    1.000000    0.000000    0.000000    0.000000
    1.100000    0.000000    0.000000    0.000000
    1.200000    0.000000    0.000000    0.000000
    1.300000    0.000000    0.000000    0.000000
    1.400000    0.000000    0.000000    0.000000
    1.500000    0.000000    0.000000    0.000000
    1.600000    0.000000    0.000000    0.000001
    1.700000    0.000054    0.000038    0.000090
    1.800000    0.001228    0.001011    0.001355
    1.900000    0.009615    0.007840    0.004948
    2.000000    0.027625    0.020952    0.009292
    2.100000    0.031965    0.034710    0.016267
    2.200000    0.048157    0.055452    0.028673
    2.300000    0.086548    0.078232    0.045728
    2.400000    0.121627    0.086296    0.064795
    2.500000    0.144034    0.091101    0.083922
    2.600000    0.195996    0.124386    0.132238
    2.700000    0.274207    0.185179    0.204442
    2.800000    0.320510    0.270295    0.273699
    2.900000    0.374231    0.404643    0.369792
    3.000000    0.519254    0.582173    0.383069
    3.100000    0.646345    0.728402    0.382816
    3.200000    0.718930    0.754363    0.431300
    3.300000    0.800492    0.737927    0.494389
    3.400000    0.865547    0.715658    0.502285
    3.500000    0.881950    0.747303    0.504256
    3.600000    0.873087    0.823932    0.505504
    3.700000    0.840158    0.828838    0.498406
    3.800000    0.821056    0.832930    0.527812
    3.900000    0.832771    0.805646    0.557376
    4.000000    0.865437    0.818493    0.606624
    4.100000    0.942303    0.885680    0.660166
    4.200000    1.085364    0.957725    0.782476
    4.300000    1.203490    1.074311    0.955091
    4.400000    1.389548    1.282246    1.217283
    4.500000    1.699424    1.481650    1.609206
    4.600000    2.391213    1.982699    2.223745
    4.700000    3.085780    2.516180    2.660438
    4.800000    2.279822    2.459213    2.255623
    4.900000    1.630130    2.141594    1.393843
    5.000000    1.457871    1.604362    1.038606
    5.100000    1.273167    1.230987    0.979037
    5.200000    1.241099    1.192752    0.959101
    5.300000    1.339914    1.285575    1.010349
    5.400000    1.613432    1.504203    1.130889
    5.500000    1.925315    1.753180    1.367224
    5.600000    2.162820    1.951578    1.678230
    5.700000    2.343413    2.189922    1.952897
    5.800000    2.457145    2.418297    2.217491
    5.900000    2.654862    2.597919    2.429910
    6.000000    2.801552    2.801135    2.463031
    6.100000    2.901711    2.879423    2.443443
    6.200000    3.116578    2.838241    2.490107
    6.300000    3.218450    2.956875    2.568243
    6.400000    3.156792    2.982303    2.736414
    6.500000    2.974693    2.894305    2.979575
```

### The onset and the weight

VASP's data file has the same curves more finely. Averaged over the three directions, over steps of 0.02 eV, and over each pair of arrangements, they are:

```
E (eV), at rest, pattern 1, pattern 2
1.10 0.0000 0.0001 0.0000
1.12 0.0000 0.0002 0.0000
1.14 0.0000 0.0003 0.0000
1.16 0.0000 0.0006 0.0000
1.18 0.0000 0.0010 0.0000
1.20 0.0000 0.0016 0.0000
1.22 0.0000 0.0024 0.0000
1.24 0.0000 0.0034 0.0000
1.26 0.0000 0.0043 0.0000
1.28 0.0000 0.0052 0.0000
1.30 0.0000 0.0058 0.0000
1.32 0.0000 0.0062 0.0000
1.34 0.0000 0.0062 0.0000
1.36 0.0000 0.0060 0.0000
1.38 0.0000 0.0056 0.0000
1.40 0.0000 0.0051 0.0000
1.42 0.0000 0.0045 0.0000
1.44 0.0000 0.0039 0.0000
1.46 0.0000 0.0033 0.0000
1.48 0.0000 0.0027 0.0000
1.50 0.0000 0.0022 0.0000
1.52 0.0000 0.0018 0.0000
1.54 0.0000 0.0016 0.0000
1.56 0.0000 0.0015 0.0000
1.58 0.0000 0.0016 0.0000
1.60 0.0000 0.0018 0.0000
1.62 0.0000 0.0022 0.0000
1.64 0.0000 0.0027 0.0000
1.66 0.0000 0.0032 0.0000
1.68 0.0000 0.0037 0.0000
1.70 0.0000 0.0042 0.0000
1.72 0.0000 0.0047 0.0001
1.74 0.0000 0.0052 0.0001
1.76 0.0000 0.0056 0.0003
1.78 0.0000 0.0062 0.0005
1.80 0.0000 0.0069 0.0007
1.82 0.0000 0.0077 0.0011
1.84 0.0000 0.0087 0.0017
1.86 0.0000 0.0098 0.0024
1.88 0.0000 0.0111 0.0032
1.90 0.0000 0.0127 0.0043
1.92 0.0000 0.0144 0.0056
1.94 0.0000 0.0163 0.0070
1.96 0.0000 0.0184 0.0085
1.98 0.0000 0.0205 0.0099
2.00 0.0000 0.0226 0.0113
2.02 0.0000 0.0246 0.0126
2.04 0.0000 0.0265 0.0138
2.06 0.0000 0.0285 0.0150
2.08 0.0000 0.0304 0.0162
2.10 0.0000 0.0324 0.0176
2.12 0.0000 0.0345 0.0192
2.14 0.0000 0.0366 0.0212
2.16 0.0000 0.0387 0.0237
2.18 0.0000 0.0406 0.0265
2.20 0.0000 0.0423 0.0297
2.22 0.0000 0.0439 0.0331
2.24 0.0000 0.0453 0.0367
2.26 0.0000 0.0466 0.0403
2.28 0.0000 0.0480 0.0439
2.30 0.0000 0.0497 0.0475
2.32 0.0000 0.0519 0.0510
2.34 0.0000 0.0548 0.0544
2.36 0.0001 0.0587 0.0577
2.38 0.0003 0.0636 0.0607
2.40 0.0006 0.0696 0.0637
2.42 0.0012 0.0765 0.0667
2.44 0.0021 0.0842 0.0698
2.46 0.0038 0.0923 0.0735
2.48 0.0064 0.1008 0.0778
2.50 0.0103 0.1092 0.0832
2.52 0.0158 0.1173 0.0896
2.54 0.0230 0.1247 0.0972
2.56 0.0319 0.1314 0.1060
2.58 0.0421 0.1372 0.1157
2.60 0.0528 0.1421 0.1261
2.62 0.0630 0.1464 0.1370
2.64 0.0714 0.1505 0.1482
2.66 0.0772 0.1548 0.1594
2.68 0.0796 0.1596 0.1705
2.70 0.0789 0.1651 0.1816
2.72 0.0758 0.1713 0.1929
2.74 0.0716 0.1783 0.2045
2.76 0.0679 0.1859 0.2167
2.78 0.0661 0.1942 0.2296
2.80 0.0672 0.2035 0.2432
2.82 0.0719 0.2140 0.2576
2.84 0.0798 0.2261 0.2726
2.86 0.0901 0.2400 0.2885
2.88 0.1016 0.2562 0.3055
2.90 0.1126 0.2746 0.3239
2.92 0.1218 0.2953 0.3439
2.94 0.1284 0.3179 0.3655
2.96 0.1329 0.3419 0.3882
2.98 0.1369 0.3666 0.4113
3.00 0.1430 0.3914 0.4338
3.02 0.1548 0.4157 0.4548
3.04 0.1755 0.4393 0.4737
3.06 0.2073 0.4622 0.4902
3.08 0.2508 0.4843 0.5045
3.10 0.3042 0.5057 0.5171
3.12 0.3634 0.5262 0.5285
3.14 0.4230 0.5455 0.5391
3.16 0.4777 0.5632 0.5494
3.18 0.5236 0.5791 0.5599
3.20 0.5600 0.5930 0.5705
3.22 0.5889 0.6052 0.5816
3.24 0.6146 0.6161 0.5930
3.26 0.6419 0.6263 0.6045
3.28 0.6742 0.6365 0.6157
3.30 0.7124 0.6470 0.6264
3.32 0.7547 0.6578 0.6362
3.34 0.7969 0.6689 0.6454
3.36 0.8334 0.6797 0.6542
3.38 0.8593 0.6898 0.6630
3.40 0.8708 0.6985 0.6722
3.42 0.8666 0.7053 0.6820
3.44 0.8483 0.7101 0.6922
3.46 0.8193 0.7128 0.7023
3.48 0.7845 0.7135 0.7117
3.50 0.7487 0.7126 0.7198
3.52 0.7162 0.7108 0.7262
3.54 0.6901 0.7086 0.7307
3.56 0.6723 0.7067 0.7336
3.58 0.6639 0.7055 0.7352
3.60 0.6649 0.7053 0.7361
3.62 0.6744 0.7060 0.7366
3.64 0.6907 0.7078 0.7371
3.66 0.7114 0.7105 0.7376
3.68 0.7342 0.7142 0.7381
3.70 0.7569 0.7191 0.7388
3.72 0.7782 0.7251 0.7395
3.74 0.7972 0.7321 0.7403
3.76 0.8134 0.7396 0.7414
3.78 0.8260 0.7471 0.7431
3.80 0.8334 0.7539 0.7454
3.82 0.8336 0.7596 0.7486
3.84 0.8249 0.7640 0.7528
3.86 0.8065 0.7671 0.7578
3.88 0.7792 0.7696 0.7638
3.90 0.7459 0.7722 0.7705
3.92 0.7103 0.7756 0.7779
3.94 0.6768 0.7802 0.7859
3.96 0.6486 0.7864 0.7945
3.98 0.6276 0.7942 0.8032
4.00 0.6139 0.8033 0.8121
4.02 0.6066 0.8134 0.8209
4.04 0.6042 0.8243 0.8299
4.06 0.6055 0.8356 0.8396
4.08 0.6097 0.8469 0.8507
4.10 0.6166 0.8579 0.8641
4.12 0.6269 0.8683 0.8803
4.14 0.6413 0.8779 0.8999
4.16 0.6608 0.8869 0.9231
4.18 0.6856 0.8957 0.9496
4.20 0.7151 0.9055 0.9794
4.22 0.7478 0.9173 1.0122
4.24 0.7809 0.9328 1.0480
4.26 0.8117 0.9530 1.0866
4.28 0.8379 0.9791 1.1277
4.30 0.8581 1.0116 1.1708
4.32 0.8721 1.0503 1.2148
4.34 0.8809 1.0945 1.2587
4.36 0.8865 1.1429 1.3016
4.38 0.8916 1.1936 1.3428
4.40 0.8991 1.2455 1.3825
4.42 0.9116 1.2982 1.4217
4.44 0.9312 1.3529 1.4620
4.46 0.9592 1.4117 1.5056
4.48 0.9967 1.4777 1.5546
4.50 1.0441 1.5532 1.6105
4.52 1.1016 1.6389 1.6745
4.54 1.1690 1.7330 1.7465
4.56 1.2459 1.8314 1.8263
4.58 1.3316 1.9283 1.9124
4.60 1.4258 2.0174 2.0030
4.62 1.5287 2.0938 2.0950
4.64 1.6406 2.1543 2.1838
4.66 1.7621 2.1978 2.2635
4.68 1.8930 2.2248 2.3271
4.70 2.0322 2.2370 2.3676
4.72 2.1774 2.2367 2.3796
4.74 2.3248 2.2266 2.3611
4.76 2.4700 2.2094 2.3144
4.78 2.6081 2.1882 2.2458
4.80 2.7343 2.1652 2.1645
4.82 2.8452 2.1421 2.0800
4.84 2.9377 2.1188 2.0001
4.86 3.0092 2.0938 1.9291
4.88 3.0552 2.0647 1.8678
4.90 3.0691 2.0288 1.8143
4.92 3.0423 1.9843 1.7654
4.94 2.9667 1.9311 1.7178
4.96 2.8380 1.8702 1.6697
4.98 2.6588 1.8040 1.6203
5.00 2.4401 1.7351 1.5702
5.02 2.1995 1.6660 1.5207
5.04 1.9575 1.5989 1.4734
5.06 1.7334 1.5363 1.4298
5.08 1.5417 1.4801 1.3911
5.10 1.3900 1.4321 1.3578
5.12 1.2790 1.3934 1.3303
5.14 1.2044 1.3639 1.3083
5.16 1.1587 1.3425 1.2918
5.18 1.1336 1.3277 1.2803
5.20 1.1216 1.3178 1.2736
5.22 1.1167 1.3115 1.2717
5.24 1.1151 1.3082 1.2746
5.26 1.1148 1.3078 1.2823
5.28 1.1155 1.3103 1.2947
5.30 1.1182 1.3159 1.3118
5.32 1.1242 1.3248 1.3336
5.34 1.1350 1.3368 1.3599
5.36 1.1513 1.3516 1.3905
5.38 1.1728 1.3693 1.4250
5.40 1.1977 1.3897 1.4628
5.42 1.2238 1.4131 1.5038
5.44 1.2485 1.4399 1.5475
5.46 1.2696 1.4702 1.5935
5.48 1.2857 1.5043 1.6415
5.50 1.2964 1.5423 1.6910
5.52 1.3028 1.5844 1.7415
5.54 1.3069 1.6308 1.7922
5.56 1.3118 1.6813 1.8424
5.58 1.3216 1.7360 1.8914
5.60 1.3407 1.7946 1.9385
5.62 1.3729 1.8567 1.9833
5.64 1.4207 1.9216 2.0257
5.66 1.4847 1.9884 2.0656
5.68 1.5638 2.0563 2.1037
5.70 1.6549 2.1240 2.1404
5.72 1.7539 2.1904 2.1762
5.74 1.8563 2.2545 2.2116
5.76 1.9580 2.3154 2.2466
5.78 2.0561 2.3724 2.2815
5.80 2.1487 2.4250 2.3163
5.82 2.2349 2.4726 2.3511
5.84 2.3147 2.5147 2.3860
5.86 2.3877 2.5509 2.4209
5.88 2.4536 2.5813 2.4553
5.90 2.5119 2.6066 2.4887
5.92 2.5625 2.6282 2.5207
5.94 2.6065 2.6476 2.5514
5.96 2.6461 2.6663 2.5812
5.98 2.6844 2.6853 2.6108
6.00 2.7239 2.7049 2.6407
6.02 2.7660 2.7251 2.6711
6.04 2.8098 2.7457 2.7018
6.06 2.8529 2.7668 2.7321
6.08 2.8925 2.7886 2.7612
6.10 2.9275 2.8113 2.7888
6.12 2.9588 2.8350 2.8148
6.14 2.9901 2.8591 2.8393
6.16 3.0263 2.8827 2.8630
6.18 3.0708 2.9044 2.8861
6.20 3.1243 2.9225 2.9091
6.22 3.1839 2.9353 2.9319
6.24 3.2442 2.9414 2.9538
6.26 3.2994 2.9402 2.9741
6.28 3.3455 2.9320 2.9914
6.30 3.3816 2.9183 3.0046
6.32 3.4089 2.9015 3.0125
6.34 3.4289 2.8841 3.0144
6.36 3.4407 2.8679 3.0098
6.38 3.4406 2.8537 2.9992
6.40 3.4223 2.8407 2.9833
6.42 3.3790 2.8275 2.9633
6.44 3.3069 2.8121 2.9406
6.46 3.2064 2.7931 2.9164
6.48 3.0838 2.7696 2.8917
6.50 2.9496 2.7421 2.8666
```

Each is summed from zero, a row standing for 0.01 eV on either side, and the table gives the photon energy by which the area reaches each value. Areas are used since the mesh leaves spikes in the curve itself.

| Area under ε₂ from zero (eV) | Reached at rest by (eV) | At 300 K, pattern 1 (eV) | At 300 K, pattern 2 (eV) | Shift (meV) |
| --- | --- | --- | --- | --- |
| 0.01 | 2.695 | 2.161 | 2.328 | −450 ± 83 |
| 0.03 | 2.932 | 2.492 | 2.586 | −393 ± 47 |
| 0.1 | 3.193 | 2.898 | 2.911 | −288 ± 6 |
| 0.3 | 3.461 | 3.306 | 3.306 | −155 ± 1 |
| 1 | 4.410 | 4.226 | 4.218 | −188 ± 4 |
| 3 | 5.608 | 5.472 | 5.461 | −141 ± 6 |

The area in each window, in eV, shows how the motion changes the absorption there.

| Window (eV) | At rest | At 300 K |
| --- | --- | --- |
| 1.0 to 1.5 | 0.0000 | 0.0007 ± 0.0007 |
| 1.5 to 2.0 | 0.0000 | 0.0024 ± 0.0013 |
| 2.0 to 2.5 | 0.0004 | 0.0231 ± 0.0027 |
| 2.5 to 3.0 | 0.0387 | 0.1078 ± 0.0049 |
| 3.0 to 3.5 | 0.2910 | 0.2988 ± 0.0019 |
| 3.5 to 4.0 | 0.3672 | 0.3730 ± 0.0026 |
| 4.0 to 4.5 | 0.3893 | 0.5379 ± 0.0209 |
| 4.5 to 5.0 | 1.1122 | 1.0068 ± 0.0084 |
| 5.0 to 5.5 | 0.6595 | 0.7023 ± 0.0027 |
| 5.5 to 6.0 | 0.9653 | 1.1070 ± 0.0012 |
| 6.0 to 6.5 | 1.5766 | 1.4349 ± 0.0113 |

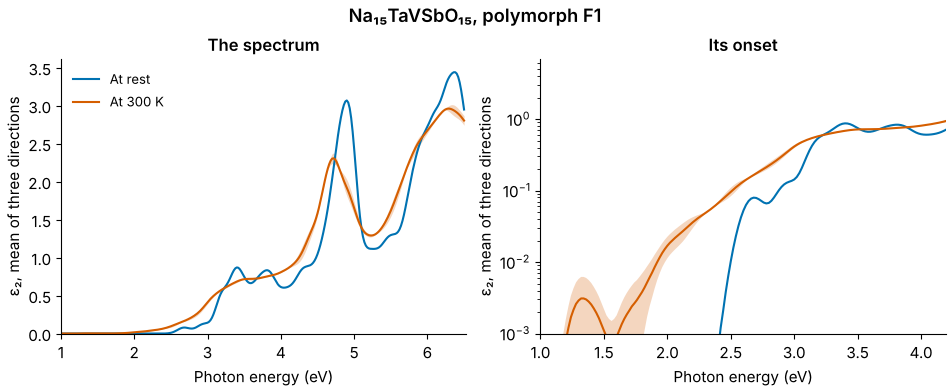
The imaginary part of the permittivity in a supercell of 165 atoms, at rest and displaced as at 300 K, on a linear and a logarithmic scale. The shading spans the two pairs of arrangements. Both curves have the same Gaussian smearing of 0.1 eV.

### Limits

The mesh's least gap at rest is 2.53 eV, against 2.48 eV at the wave vectors where the gap's shift is followed. A mesh this coarse can leave false peaks in either curve, and no finer one was tried.

The smallest areas can follow the smearing's tail and each arrangement's outermost levels, whose least gaps on the mesh are 2.05, 1.31, 1.89 and 1.87 eV. Those depend on the supercell's size, so these shifts aren't the gap's.

Electrons and holes don't interact, the gap is that of r²SCAN+rVV10, and spin–orbit coupling, thermal expansion and polar waves longer than the supercell are left out.

The bars are half the difference between two pairs of arrangements, and at least one in the last digit. They cover sampling alone, and two pairs can agree by chance.

The displacements are those of PET-MAD's harmonic phonons, and DFT's restoring work on them is 1.07 times the harmonic one.

### Wall time and hardware

VASP, r²SCAN+rVV10, self-consistent density and optical spectrum of a supercell of 165 atoms: a median of 160 min of wall time each (138 to 231 over 5 runs, to the nearest minute), on 60 virtual x86-64 CPUs of shared hosts, with one rank on each or on every other one
